# Powder patterns and thermal motion: Na4Tl2Zn12Ag3Hg3Au36, polymorph F1

DFT here is VASP in r²SCAN+rVV10.

The nominal charges in Na4Tl2Zn12Ag3Hg3Au36 are Na +1, Tl +1, Zn +2, Ag +1, Hg +1 and Au -1.

The phonons here are calculated in the learned interatomic potential that was used for the structure search.

A powder pattern is how a laboratory would recognise the phase. The lines' places follow from the cell by Bragg's law, λ = 2d sin θ, and their strengths from the structure factor F = Σ f·exp(−2π² g·U·g)·exp(2πi g·r), summed over the atoms. Here g is the reciprocal vector of length 1/d, r an atom's place, U its tensor of mean square displacements, and f its scattering strength. For X-rays f starts at the atomic number and falls with sin θ/λ, and for neutrons it's a fixed length, which doesn't grow with the atomic number. Both come from standard tables for neutral, natural atoms. The wavelength is set to λ = 1.5406 Å (copper Kα₁) throughout.

Polymorph F1 is an ensemble of orderings. Patterns were simulated for ordering F1-1 (P1, 60 atoms) and ordering F1-554 (P1, 60 atoms), which stand for 83% and 17% of its weight at 300 K, each for itself and for any uncalculated orderings that are assigned to it. The drawn pattern is their sum with those weights. Each is a periodic ordering, so disorder within a crystal isn't included.

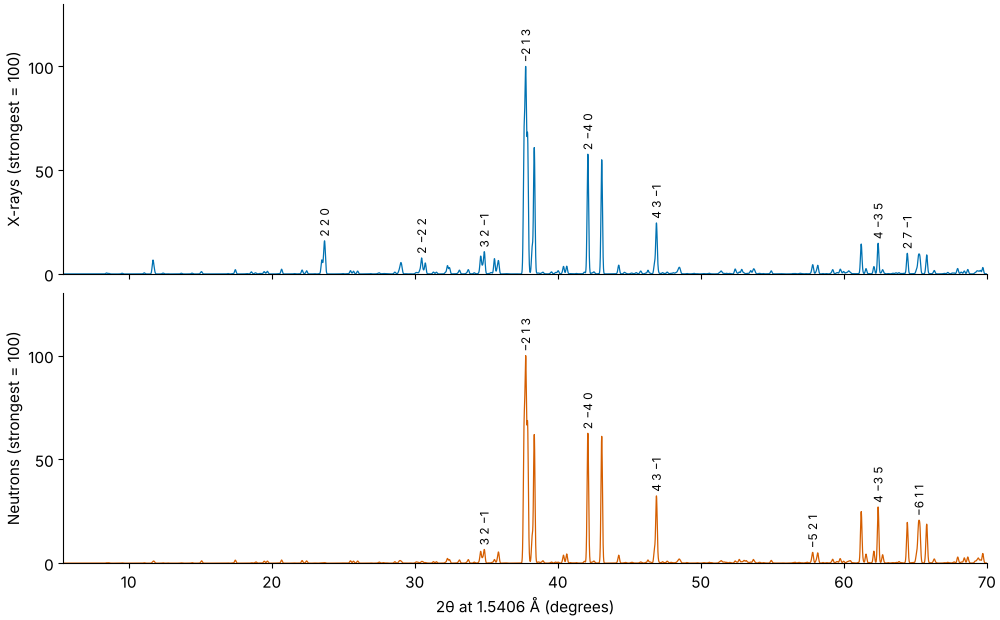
The calculated powder pattern of ordering F1-1 and ordering F1-554, added by their weights as separate crystallites, for X-rays (top) and neutrons (bottom). Lines are given a full width of 0.12°, and some strong peaks are labelled, in the conventional cell of ordering F1-1, by the reflection that adds the most at their top.

## Ordering F1-1

DFT's static cell, in P1, has a = 9.659, b = 10.586 and c = 10.607 Å, with α = 84.0°, β = 74.6° and γ = 80.0°. The thermal strain comes from the learned potential's phonons in twelve strained cells. To first order it is the elastic compliance times Σ E·γ/V, where E is a mode's energy with its zero-point part, γ its Grüneisen tensor and V the volume. At 300 K that gives 0.49%, 0.54% and 0.71% along a, b and c. The cell then has a = 9.707, b = 10.643 and c = 10.682 Å, with α = 84.0°, β = 74.4° and γ = 80.2°, which is 1.7% larger in volume. The fractional coordinates are left as DFT's.

### Thermal motion

An atom of mass m has U = Σ E·e·e*/(m·ω²), averaged over the mesh's wave vectors and summed over the branches, where E is a mode's energy with its zero-point part and e the atom's part of its eigenvector. These come from the learned potential's harmonic phonons, on a mesh of 6×6×6. A finite mesh misses a little of the longest waves' motion. At 300 K the distinct sites have the following, in Å², with B = 8π²U for the mean.

| Element and Wyckoff letter | x | y | z | Least U | Middle | Greatest | Mean U | B |
| --- | --- | --- | --- | --- | --- | --- | --- | --- |
| Na a | 0.3627 | 0.1749 | 0.0172 | 0.0108 | 0.0115 | 0.0128 | 0.0117 | 0.92 |
| Na a | 0.3035 | 0.1526 | 0.6496 | 0.0111 | 0.0114 | 0.0126 | 0.0117 | 0.92 |
| Na a | 0.9668 | 0.4909 | 0.3240 | 0.0110 | 0.0113 | 0.0119 | 0.0114 | 0.90 |
| Na a | 0.6366 | 0.8223 | 0.9828 | 0.0111 | 0.0113 | 0.0126 | 0.0117 | 0.92 |
| Zn a | 0.6983 | 0.3679 | 0.8624 | 0.0097 | 0.0104 | 0.0110 | 0.0104 | 0.82 |
| Zn a | 0.9665 | 0.9661 | 0.8078 | 0.0099 | 0.0104 | 0.0115 | 0.0106 | 0.84 |
| Zn a | 0.8673 | 0.1989 | 0.0278 | 0.0105 | 0.0107 | 0.0122 | 0.0111 | 0.88 |
| Zn a | 0.8025 | 0.1307 | 0.6371 | 0.0099 | 0.0107 | 0.0121 | 0.0109 | 0.86 |
| Zn a | 0.3639 | 0.6998 | 0.5312 | 0.0095 | 0.0104 | 0.0109 | 0.0103 | 0.81 |
| Zn a | 0.6351 | 0.3040 | 0.4739 | 0.0101 | 0.0103 | 0.0116 | 0.0107 | 0.84 |
| Zn a | 0.5303 | 0.5310 | 0.6952 | 0.0100 | 0.0105 | 0.0118 | 0.0108 | 0.85 |
| Zn a | 0.4698 | 0.4699 | 0.3047 | 0.0098 | 0.0106 | 0.0119 | 0.0107 | 0.85 |
| Zn a | 0.0369 | 0.0347 | 0.1944 | 0.0100 | 0.0106 | 0.0110 | 0.0105 | 0.83 |
| Zn a | 0.3012 | 0.6343 | 0.1419 | 0.0099 | 0.0104 | 0.0116 | 0.0106 | 0.84 |
| Zn a | 0.1970 | 0.8659 | 0.3623 | 0.0100 | 0.0107 | 0.0119 | 0.0109 | 0.86 |
| Zn a | 0.1369 | 0.7964 | 0.9728 | 0.0098 | 0.0106 | 0.0120 | 0.0108 | 0.85 |
| Ag a | 0.0246 | 0.5135 | 0.6803 | 0.0103 | 0.0106 | 0.0123 | 0.0111 | 0.87 |
| Ag a | 0.8644 | 0.6772 | 0.5153 | 0.0095 | 0.0098 | 0.0112 | 0.0102 | 0.80 |
| Ag a | 0.6988 | 0.8387 | 0.3515 | 0.0103 | 0.0106 | 0.0121 | 0.0110 | 0.87 |
| Au a | 0.5822 | 0.2778 | 0.1029 | 0.0093 | 0.0098 | 0.0100 | 0.0097 | 0.76 |
| Au a | 0.0866 | 0.0498 | 0.5647 | 0.0096 | 0.0098 | 0.0103 | 0.0099 | 0.78 |
| Au a | 0.9197 | 0.2241 | 0.4010 | 0.0091 | 0.0101 | 0.0104 | 0.0099 | 0.78 |
| Au a | 0.7519 | 0.1082 | 0.2711 | 0.0101 | 0.0103 | 0.0105 | 0.0103 | 0.81 |
| Au a | 0.6993 | 0.0985 | 0.8992 | 0.0084 | 0.0113 | 0.0139 | 0.0112 | 0.88 |
| Au a | 0.9624 | 0.2320 | 0.7651 | 0.0089 | 0.0113 | 0.0134 | 0.0112 | 0.88 |
| Au a | 0.4399 | 0.2234 | 0.3779 | 0.0095 | 0.0100 | 0.0106 | 0.0100 | 0.79 |
| Au a | 0.2239 | 0.1170 | 0.2960 | 0.0101 | 0.0104 | 0.0112 | 0.0106 | 0.84 |
| Au a | 0.5384 | 0.2657 | 0.7326 | 0.0088 | 0.0111 | 0.0141 | 0.0113 | 0.89 |
| Au a | 0.1337 | 0.0640 | 0.9327 | 0.0086 | 0.0113 | 0.0141 | 0.0113 | 0.89 |
| Au a | 0.2735 | 0.3866 | 0.2113 | 0.0097 | 0.0100 | 0.0101 | 0.0099 | 0.78 |
| Au a | 0.3944 | 0.9452 | 0.4607 | 0.0097 | 0.0099 | 0.0099 | 0.0098 | 0.78 |
| Au a | 0.2425 | 0.6088 | 0.7689 | 0.0093 | 0.0096 | 0.0099 | 0.0096 | 0.76 |
| Au a | 0.7534 | 0.3885 | 0.2321 | 0.0093 | 0.0096 | 0.0106 | 0.0099 | 0.78 |
| Au a | 0.5875 | 0.5608 | 0.0623 | 0.0091 | 0.0102 | 0.0102 | 0.0098 | 0.78 |
| Au a | 0.4148 | 0.4417 | 0.9397 | 0.0101 | 0.0102 | 0.0105 | 0.0103 | 0.81 |
| Au a | 0.3673 | 0.4335 | 0.5640 | 0.0082 | 0.0111 | 0.0141 | 0.0111 | 0.88 |
| Au a | 0.6380 | 0.5692 | 0.4353 | 0.0082 | 0.0103 | 0.0129 | 0.0105 | 0.83 |
| Au a | 0.1067 | 0.5524 | 0.0480 | 0.0096 | 0.0101 | 0.0106 | 0.0101 | 0.80 |
| Au a | 0.8906 | 0.4505 | 0.9585 | 0.0103 | 0.0105 | 0.0109 | 0.0105 | 0.83 |
| Au a | 0.1962 | 0.5990 | 0.4035 | 0.0084 | 0.0107 | 0.0139 | 0.0110 | 0.87 |
| Au a | 0.8034 | 0.4058 | 0.6001 | 0.0079 | 0.0104 | 0.0127 | 0.0103 | 0.82 |
| Au a | 0.9389 | 0.7194 | 0.8779 | 0.0097 | 0.0099 | 0.0103 | 0.0100 | 0.79 |
| Au a | 0.0579 | 0.2829 | 0.1298 | 0.0097 | 0.0102 | 0.0108 | 0.0102 | 0.81 |
| Au a | 0.9112 | 0.9390 | 0.4354 | 0.0089 | 0.0091 | 0.0095 | 0.0092 | 0.72 |
| Au a | 0.4222 | 0.7194 | 0.8936 | 0.0095 | 0.0100 | 0.0104 | 0.0099 | 0.79 |
| Au a | 0.2528 | 0.8871 | 0.7298 | 0.0093 | 0.0097 | 0.0103 | 0.0098 | 0.77 |
| Au a | 0.0756 | 0.7735 | 0.6043 | 0.0093 | 0.0095 | 0.0102 | 0.0097 | 0.76 |
| Au a | 0.0282 | 0.7605 | 0.2389 | 0.0081 | 0.0107 | 0.0131 | 0.0106 | 0.84 |
| Au a | 0.2973 | 0.8956 | 0.1004 | 0.0091 | 0.0110 | 0.0142 | 0.0114 | 0.90 |
| Au a | 0.7730 | 0.8852 | 0.7094 | 0.0094 | 0.0098 | 0.0102 | 0.0098 | 0.77 |
| Au a | 0.5657 | 0.7774 | 0.6205 | 0.0093 | 0.0095 | 0.0101 | 0.0096 | 0.76 |
| Au a | 0.8726 | 0.9300 | 0.0681 | 0.0088 | 0.0114 | 0.0138 | 0.0113 | 0.90 |
| Au a | 0.4656 | 0.7309 | 0.2713 | 0.0082 | 0.0109 | 0.0141 | 0.0111 | 0.87 |
| Au a | 0.6064 | 0.0539 | 0.5399 | 0.0095 | 0.0103 | 0.0104 | 0.0101 | 0.79 |
| Au a | 0.7287 | 0.6152 | 0.7879 | 0.0091 | 0.0093 | 0.0095 | 0.0093 | 0.73 |
| Hg a | 0.1333 | 0.3278 | 0.4926 | 0.0104 | 0.0106 | 0.0115 | 0.0108 | 0.86 |
| Hg a | 0.8000 | 0.6598 | 0.1576 | 0.0101 | 0.0108 | 0.0116 | 0.0108 | 0.85 |
| Hg a | 0.4679 | 0.9896 | 0.8181 | 0.0104 | 0.0107 | 0.0124 | 0.0111 | 0.88 |
| Tl a | 0.5315 | 0.0072 | 0.1838 | 0.0100 | 0.0103 | 0.0121 | 0.0108 | 0.85 |
| Tl a | 0.1952 | 0.3400 | 0.8475 | 0.0099 | 0.0101 | 0.0123 | 0.0108 | 0.85 |

| T (K) | Mean U of Na | Mean U of Zn | Mean U of Ag | Mean U of Au | Mean U of Hg | Mean U of Tl |
| --- | --- | --- | --- | --- | --- | --- |
| 0 | 0.0036 | 0.0021 | 0.0017 | 0.0013 | 0.0013 | 0.0013 |
| 100 | 0.0052 | 0.0041 | 0.0039 | 0.0036 | 0.0038 | 0.0038 |
| 200 | 0.0082 | 0.0073 | 0.0073 | 0.0069 | 0.0073 | 0.0072 |
| 300 | 0.0116 | 0.0107 | 0.0107 | 0.0103 | 0.0109 | 0.0108 |
| 400 | 0.0151 | 0.0141 | 0.0143 | 0.0137 | 0.0145 | 0.0143 |
| 600 | 0.0224 | 0.0211 | 0.0213 | 0.0205 | 0.0218 | 0.0215 |
| 900 | 0.0333 | 0.0315 | 0.0319 | 0.0307 | 0.0326 | 0.0322 |

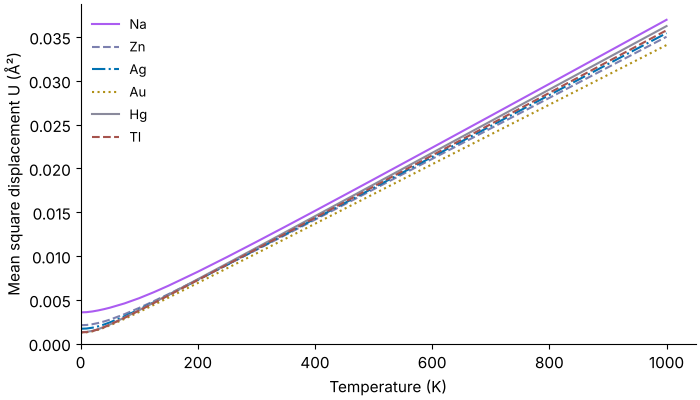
The harmonic mean square displacement along one direction in ordering F1-1, averaged over directions and over each element's atoms. What remains at 0 K is zero-point motion.

### The strongest X-ray line, worked through

For 0 3 −3, d = 2.3723 Å, so 2θ = 37.90° and sin θ/λ = 0.2108 per Å. Each element's sum is over its atoms in the calculated cell of 60, and holds their phases and thermal factors.

| Element | f (electrons) | Sum, real part | Imaginary part |
| --- | --- | --- | --- |
| Na | 8.19 | −3.819 | −0.010 |
| Zn | 23.88 | −11.504 | 0.216 |
| Ag | 37.51 | −2.858 | 0.319 |
| Au | 66.37 | −32.201 | 1.038 |
| Hg | 67.16 | −2.881 | −0.161 |
| Tl | 67.90 | −1.900 | 0.315 |

Adding f times each sum gives |F| = 2874.7 electrons. The line's strength is |F|² times the number of equivalent reflections, 2, times the Lorentz and polarisation factor (1 + cos²2θ)/(sin²θ·cos θ) = 16.3. Neutrons have the same form without the factor 1 + cos²2θ.

### Lines

From 2θ = 3.1° to 70°, 95 distinct reflections reach 1% of the strongest for X-rays or for neutrons. Reflections that overlap are listed apart.

| h k l | d (Å) | 2θ (°) | Equivalents | X-ray F (electrons) | X-ray strength (strongest = 100) | Neutron F (fm) | Neutron strength (strongest = 100) |
| --- | --- | --- | --- | --- | --- | --- | --- |
| 0 1 1 | 7.5645 | 11.69 | 2 | 250.3 | 8.8 | 12.4 | 0.9 |
| 1 1 0 | 7.5061 | 11.78 | 2 | 121.8 | 2.1 | 12.7 | 1.0 |
| 1 −1 1 | 5.8605 | 15.11 | 2 | 127.2 | 1.4 | 21.0 | 1.6 |
| 1 0 2 | 5.0751 | 17.46 | 2 | 223.7 | 3.1 | 28.1 | 2.2 |
| 1 2 1 | 4.7748 | 18.57 | 2 | 161.7 | 1.4 | 9.5 | 0.2 |
| 0 2 −1 | 4.5523 | 19.48 | 2 | 171.6 | 1.5 | 24.5 | 1.4 |
| 0 1 −2 | 4.5026 | 19.70 | 2 | 194.8 | 1.8 | 26.0 | 1.5 |
| 1 −2 0 | 4.2890 | 20.69 | 2 | 287.2 | 3.6 | 34.3 | 2.4 |
| 2 −1 0 | 4.0135 | 22.13 | 2 | 269.7 | 2.8 | 32.8 | 1.9 |
| 2 1 2 | 3.9584 | 22.44 | 2 | 252.9 | 2.4 | 31.2 | 1.7 |
| 0 2 2 | 3.7823 | 23.50 | 2 | 550.7 | 10.2 | 9.0 | 0.1 |
| 2 2 0 | 3.7531 | 23.69 | 2 | 575.8 | 11.0 | 10.6 | 0.2 |
| 2 1 −1 | 3.7478 | 23.72 | 2 | 604.1 | 12.1 | 12.4 | 0.2 |
| 0 3 0 | 3.4892 | 25.51 | 2 | 297.7 | 2.5 | 36.4 | 1.8 |
| 1 1 3 | 3.4610 | 25.72 | 2 | 267.8 | 2.0 | 33.5 | 1.5 |
| 0 0 3 | 3.4230 | 26.01 | 2 | 277.4 | 2.1 | 34.5 | 1.5 |
| 1 3 −1 | 3.1175 | 28.61 | 2 | 225.2 | 1.1 | 29.4 | 0.9 |
| 1 3 2 | 3.0871 | 28.90 | 2 | 249.1 | 1.4 | 22.1 | 0.5 |
| 3 0 0 | 3.0817 | 28.95 | 2 | 236.7 | 1.2 | 30.5 | 1.0 |
| 2 3 1 | 3.0751 | 29.01 | 2 | 487.3 | 5.1 | 29.2 | 0.9 |
| 2 0 −2 | 3.0665 | 29.10 | 2 | 413.2 | 3.7 | 22.3 | 0.5 |
| 2 −2 2 | 2.9302 | 30.48 | 2 | 779.7 | 11.8 | 33.6 | 1.1 |
| 2 −1 3 | 2.9061 | 30.74 | 2 | 660.2 | 8.3 | 21.6 | 0.4 |
| 1 1 −3 | 2.8547 | 31.31 | 2 | 272.1 | 1.4 | 34.4 | 1.1 |
| 3 2 2 | 2.8362 | 31.52 | 2 | 270.3 | 1.3 | 34.3 | 1.1 |
| 1 −2 3 | 2.7703 | 32.29 | 2 | 559.0 | 5.4 | 59.1 | 3.0 |
| 3 −1 2 | 2.7583 | 32.43 | 2 | 523.2 | 4.7 | 55.1 | 2.6 |
| 1 −3 2 | 2.7018 | 33.13 | 2 | 418.3 | 2.8 | 53.7 | 2.4 |
| 3 0 3 | 2.6536 | 33.75 | 2 | 452.6 | 3.2 | 57.4 | 2.6 |
| −1 2 3 | 2.5896 | 34.61 | 2 | 899.6 | 12.0 | 106.9 | 8.6 |
| 2 −3 1 | 2.5865 | 34.65 | 2 | 330.0 | 1.6 | 14.9 | 0.2 |
| 3 2 −1 | 2.5709 | 34.87 | 2 | 1063.3 | 16.4 | 114.9 | 9.8 |
| 0 3 3 | 2.5215 | 35.58 | 2 | 915.2 | 11.6 | 61.2 | 2.7 |
| 3 3 0 | 2.5020 | 35.86 | 2 | 803.6 | 8.8 | 103.0 | 7.5 |
| 2 4 2 | 2.3874 | 37.65 | 2 | 2836.0 | 98.7 | 384.6 | 95.8 |
| −2 1 3 | 2.3806 | 37.76 | 2 | 2780.0 | 94.3 | 382.1 | 94.1 |
| 0 3 −3 | 2.3723 | 37.90 | 2 | 2874.7 | 100.0 | 395.2 | 100.0 |
| 1 −4 1 | 2.3660 | 38.00 | 2 | 283.2 | 1.0 | 46.3 | 1.4 |
| 4 0 2 | 2.3447 | 38.36 | 2 | 2862.7 | 96.5 | 394.9 | 97.7 |
| 3 1 4 | 2.3091 | 38.97 | 2 | 314.6 | 1.1 | 50.4 | 1.5 |
| 0 4 −2 | 2.2761 | 39.56 | 2 | 301.9 | 1.0 | 21.6 | 0.3 |
| 0 2 −4 | 2.2513 | 40.02 | 2 | 369.3 | 1.5 | 27.1 | 0.4 |
| 4 −1 1 | 2.2494 | 40.05 | 2 | 316.0 | 1.1 | 21.7 | 0.3 |
| 1 4 3 | 2.2308 | 40.40 | 2 | 621.6 | 4.1 | 97.0 | 5.4 |
| 4 1 3 | 2.2299 | 40.42 | 2 | 388.8 | 1.6 | 31.3 | 0.6 |
| 3 4 1 | 2.2188 | 40.63 | 2 | 638.9 | 4.2 | 92.9 | 4.9 |
| 3 −3 0 | 2.1560 | 41.87 | 2 | 335.6 | 1.1 | 46.2 | 1.1 |
| 2 −4 0 | 2.1445 | 42.10 | 2 | 2859.0 | 78.3 | 399.1 | 84.4 |
| 1 0 5 | 2.1235 | 42.54 | 2 | 382.4 | 1.4 | 51.4 | 1.4 |
| 2 1 5 | 2.0982 | 43.08 | 2 | 2832.8 | 73.0 | 397.9 | 80.6 |
| 3 0 −3 | 2.0443 | 44.27 | 2 | 825.9 | 5.8 | 104.0 | 5.3 |
| 4 2 4 | 1.9792 | 45.81 | 2 | 421.2 | 1.4 | 8.5 | 0.0 |
| 1 4 −3 | 1.9590 | 46.31 | 2 | 600.7 | 2.8 | 72.1 | 2.3 |
| 4 3 −1 | 1.9356 | 46.90 | 2 | 2254.3 | 38.2 | 338.3 | 50.3 |
| 5 1 2 | 1.9322 | 46.99 | 2 | 541.9 | 2.2 | 65.3 | 1.9 |
| 1 3 −4 | 1.9190 | 47.33 | 2 | 371.6 | 1.0 | 49.8 | 1.1 |
| 5 0 1 | 1.9071 | 47.65 | 2 | 425.1 | 1.3 | 56.5 | 1.4 |
| 4 4 0 | 1.8765 | 48.47 | 2 | 642.0 | 2.9 | 65.3 | 1.8 |
| 4 2 −2 | 1.8739 | 48.54 | 2 | 636.4 | 2.8 | 61.5 | 1.6 |
| 5 −1 0 | 1.7761 | 51.41 | 2 | 439.8 | 1.2 | 50.4 | 1.0 |
| 1 2 −5 | 1.7748 | 51.45 | 2 | 440.4 | 1.2 | 50.8 | 1.0 |
| 0 6 0 | 1.7446 | 52.40 | 2 | 734.9 | 3.2 | 53.2 | 1.0 |
| 1 5 4 | 1.7358 | 52.69 | 2 | 500.0 | 1.4 | 86.8 | 2.7 |
| −4 3 1 | 1.7304 | 52.87 | 2 | 684.1 | 2.7 | 43.1 | 0.7 |
| 4 1 −3 | 1.7210 | 53.18 | 2 | 88.1 | 0.0 | 66.6 | 1.6 |
| 0 0 6 | 1.7115 | 53.50 | 2 | 594.6 | 2.0 | 32.5 | 0.4 |
| 1 6 −1 | 1.7063 | 53.67 | 2 | 667.8 | 2.5 | 77.8 | 2.1 |
| 4 3 5 | 1.7040 | 53.75 | 2 | 624.2 | 2.1 | 40.2 | 0.6 |
| 5 3 4 | 1.6701 | 54.93 | 2 | 627.6 | 2.1 | 73.3 | 1.8 |
| −5 2 1 | 1.5931 | 57.83 | 2 | 1160.6 | 6.3 | 153.9 | 7.4 |
| 1 1 −6 | 1.5844 | 58.18 | 2 | 1175.2 | 6.4 | 156.1 | 7.5 |
| −1 4 5 | 1.5590 | 59.22 | 2 | 457.4 | 0.9 | 66.4 | 1.3 |
| 2 6 −2 | 1.5588 | 59.23 | 2 | 717.6 | 2.3 | 70.9 | 1.5 |
| 5 4 −1 | 1.5467 | 59.74 | 2 | 735.1 | 2.3 | 94.6 | 2.7 |
| 2 3 −5 | 1.5456 | 59.78 | 2 | 542.6 | 1.3 | 48.9 | 0.7 |
| 6 0 0 | 1.5408 | 59.99 | 2 | 624.1 | 1.7 | 60.0 | 1.1 |
| 6 3 3 | 1.5325 | 60.35 | 2 | 678.9 | 2.0 | 66.3 | 1.3 |
| 5 3 −2 | 1.5299 | 60.46 | 2 | 473.6 | 0.9 | 72.2 | 1.5 |
| 0 5 5 | 1.5129 | 61.21 | 2 | 2239.1 | 20.6 | 347.9 | 34.6 |
| 1 7 0 | 1.5121 | 61.25 | 2 | 827.7 | 2.8 | 138.8 | 5.5 |
| 4 −3 5 | 1.4870 | 62.40 | 2 | 2433.2 | 23.3 | 390.3 | 42.4 |
| 5 4 5 | 1.4804 | 62.71 | 2 | 836.7 | 2.7 | 141.0 | 5.5 |
| 5 2 −3 | 1.4564 | 63.86 | 2 | 474.6 | 0.8 | 64.1 | 1.1 |
| 2 7 −1 | 1.4447 | 64.44 | 2 | 1904.4 | 13.3 | 313.8 | 26.1 |
| −6 1 1 | 1.4292 | 65.23 | 2 | 1811.6 | 11.7 | 309.5 | 25.0 |
| 2 2 −6 | 1.4274 | 65.32 | 2 | 1806.0 | 11.6 | 308.7 | 24.8 |
| 6 4 4 | 1.4181 | 65.80 | 2 | 1883.5 | 12.4 | 312.8 | 25.2 |
| 1 6 5 | 1.4173 | 65.84 | 2 | 497.1 | 0.9 | 88.1 | 2.0 |
| 5 6 1 | 1.4081 | 66.33 | 2 | 800.4 | 2.2 | 101.7 | 2.6 |
| 3 5 −4 | 1.3781 | 67.97 | 2 | 1020.9 | 3.4 | 134.1 | 4.4 |
| 3 6 −3 | 1.3699 | 68.43 | 2 | 703.6 | 1.6 | 113.7 | 3.2 |
| 7 2 1 | 1.3658 | 68.67 | 2 | 993.6 | 3.2 | 130.9 | 4.2 |
| 4 7 3 | 1.3547 | 69.31 | 2 | 736.8 | 1.7 | 77.0 | 1.4 |
| 7 3 2 | 1.3530 | 69.41 | 2 | 685.8 | 1.5 | 111.7 | 3.0 |
| 5 1 −4 | 1.3477 | 69.72 | 2 | 1257.5 | 4.9 | 175.1 | 7.3 |

## Ordering F1-554

DFT's static cell, in P1, has a = 9.691, b = 10.562 and c = 10.613 Å, with α = 84.4°, β = 74.6° and γ = 80.0°. The thermal strain comes from the learned potential's phonons in twelve strained cells. To first order it is the elastic compliance times Σ E·γ/V, where E is a mode's energy with its zero-point part, γ its Grüneisen tensor and V the volume. At 300 K that gives 0.49%, 0.55% and 0.69% along a, b and c. The cell then has a = 9.740, b = 10.621 and c = 10.687 Å, with α = 84.5°, β = 74.3° and γ = 80.2°, which is 1.7% larger in volume. The fractional coordinates are left as DFT's.

### Thermal motion

An atom of mass m has U = Σ E·e·e*/(m·ω²), averaged over the mesh's wave vectors and summed over the branches, where E is a mode's energy with its zero-point part and e the atom's part of its eigenvector. These come from the learned potential's harmonic phonons, on a mesh of 6×6×6. A finite mesh misses a little of the longest waves' motion. At 300 K the distinct sites have the following, in Å², with B = 8π²U for the mean.

| Element and Wyckoff letter | x | y | z | Least U | Middle | Greatest | Mean U | B |
| --- | --- | --- | --- | --- | --- | --- | --- | --- |
| Na a | 0.5338 | 0.0062 | 0.1837 | 0.0118 | 0.0120 | 0.0129 | 0.0122 | 0.97 |
| Ag a | 0.1439 | 0.3157 | 0.4803 | 0.0106 | 0.0111 | 0.0131 | 0.0116 | 0.92 |
| Hg a | 0.3560 | 0.1765 | 0.0272 | 0.0117 | 0.0127 | 0.0143 | 0.0129 | 1.02 |
| Na a | 0.2998 | 0.1597 | 0.6478 | 0.0115 | 0.0124 | 0.0132 | 0.0124 | 0.98 |
| Zn a | 0.6986 | 0.3697 | 0.8611 | 0.0097 | 0.0104 | 0.0110 | 0.0104 | 0.82 |
| Zn a | 0.9681 | 0.9659 | 0.8096 | 0.0108 | 0.0110 | 0.0113 | 0.0110 | 0.87 |
| Zn a | 0.8662 | 0.1996 | 0.0256 | 0.0103 | 0.0110 | 0.0112 | 0.0108 | 0.86 |
| Zn a | 0.8005 | 0.1324 | 0.6371 | 0.0096 | 0.0103 | 0.0111 | 0.0103 | 0.81 |
| Au a | 0.5810 | 0.2749 | 0.1029 | 0.0094 | 0.0097 | 0.0107 | 0.0099 | 0.78 |
| Au a | 0.0855 | 0.0548 | 0.5648 | 0.0092 | 0.0096 | 0.0102 | 0.0097 | 0.76 |
| Au a | 0.9226 | 0.2223 | 0.4003 | 0.0089 | 0.0097 | 0.0099 | 0.0095 | 0.75 |
| Au a | 0.7470 | 0.1117 | 0.2682 | 0.0091 | 0.0097 | 0.0103 | 0.0097 | 0.76 |
| Au a | 0.7033 | 0.0988 | 0.9005 | 0.0083 | 0.0118 | 0.0135 | 0.0112 | 0.88 |
| Au a | 0.9656 | 0.2314 | 0.7648 | 0.0084 | 0.0116 | 0.0129 | 0.0110 | 0.87 |
| Au a | 0.4387 | 0.2172 | 0.3742 | 0.0091 | 0.0094 | 0.0100 | 0.0095 | 0.75 |
| Au a | 0.2270 | 0.1077 | 0.2966 | 0.0092 | 0.0097 | 0.0106 | 0.0098 | 0.78 |
| Au a | 0.5361 | 0.2726 | 0.7298 | 0.0085 | 0.0111 | 0.0144 | 0.0114 | 0.90 |
| Au a | 0.1308 | 0.0656 | 0.9365 | 0.0083 | 0.0117 | 0.0133 | 0.0111 | 0.88 |
| Au a | 0.2711 | 0.3896 | 0.2127 | 0.0096 | 0.0102 | 0.0106 | 0.0101 | 0.80 |
| Au a | 0.3956 | 0.9459 | 0.4577 | 0.0092 | 0.0093 | 0.0099 | 0.0095 | 0.75 |
| Na a | 0.1989 | 0.3386 | 0.8518 | 0.0116 | 0.0124 | 0.0137 | 0.0126 | 0.99 |
| Hg a | 0.7967 | 0.6649 | 0.1582 | 0.0101 | 0.0108 | 0.0120 | 0.0109 | 0.86 |
| Tl a | 0.0339 | 0.5021 | 0.6754 | 0.0103 | 0.0106 | 0.0114 | 0.0108 | 0.85 |
| Hg a | 0.9695 | 0.4918 | 0.3305 | 0.0100 | 0.0107 | 0.0115 | 0.0108 | 0.85 |
| Zn a | 0.3613 | 0.7003 | 0.5319 | 0.0097 | 0.0104 | 0.0110 | 0.0104 | 0.82 |
| Zn a | 0.6327 | 0.2987 | 0.4711 | 0.0101 | 0.0107 | 0.0110 | 0.0106 | 0.84 |
| Zn a | 0.5298 | 0.5330 | 0.6980 | 0.0103 | 0.0104 | 0.0113 | 0.0107 | 0.84 |
| Zn a | 0.4719 | 0.4639 | 0.3040 | 0.0098 | 0.0105 | 0.0112 | 0.0105 | 0.83 |
| Au a | 0.2463 | 0.6059 | 0.7743 | 0.0092 | 0.0101 | 0.0104 | 0.0099 | 0.78 |
| Au a | 0.7550 | 0.3891 | 0.2343 | 0.0098 | 0.0106 | 0.0109 | 0.0104 | 0.82 |
| Au a | 0.5895 | 0.5584 | 0.0634 | 0.0090 | 0.0099 | 0.0101 | 0.0097 | 0.76 |
| Au a | 0.4127 | 0.4417 | 0.9406 | 0.0097 | 0.0099 | 0.0110 | 0.0102 | 0.80 |
| Au a | 0.3673 | 0.4324 | 0.5643 | 0.0081 | 0.0105 | 0.0139 | 0.0108 | 0.85 |
| Au a | 0.6314 | 0.5714 | 0.4364 | 0.0084 | 0.0109 | 0.0137 | 0.0110 | 0.87 |
| Au a | 0.1045 | 0.5497 | 0.0455 | 0.0096 | 0.0101 | 0.0104 | 0.0100 | 0.79 |
| Au a | 0.8923 | 0.4468 | 0.9604 | 0.0099 | 0.0106 | 0.0112 | 0.0105 | 0.83 |
| Au a | 0.2058 | 0.5996 | 0.3958 | 0.0084 | 0.0110 | 0.0139 | 0.0111 | 0.88 |
| Au a | 0.7971 | 0.4037 | 0.5980 | 0.0083 | 0.0119 | 0.0134 | 0.0112 | 0.88 |
| Au a | 0.9405 | 0.7196 | 0.8796 | 0.0099 | 0.0105 | 0.0108 | 0.0104 | 0.82 |
| Au a | 0.0557 | 0.2801 | 0.1269 | 0.0097 | 0.0104 | 0.0110 | 0.0103 | 0.82 |
| Ag a | 0.8579 | 0.6808 | 0.5157 | 0.0105 | 0.0108 | 0.0123 | 0.0112 | 0.88 |
| Tl a | 0.4714 | 0.9947 | 0.8155 | 0.0114 | 0.0120 | 0.0135 | 0.0123 | 0.97 |
| Ag a | 0.6955 | 0.8452 | 0.3504 | 0.0104 | 0.0106 | 0.0118 | 0.0109 | 0.86 |
| Na a | 0.6370 | 0.8237 | 0.9870 | 0.0111 | 0.0121 | 0.0137 | 0.0123 | 0.97 |
| Zn a | 0.0306 | 0.0326 | 0.1991 | 0.0096 | 0.0102 | 0.0110 | 0.0103 | 0.81 |
| Zn a | 0.3045 | 0.6359 | 0.1352 | 0.0101 | 0.0107 | 0.0113 | 0.0107 | 0.85 |
| Zn a | 0.1983 | 0.8625 | 0.3644 | 0.0101 | 0.0105 | 0.0112 | 0.0106 | 0.84 |
| Zn a | 0.1372 | 0.7963 | 0.9740 | 0.0096 | 0.0103 | 0.0111 | 0.0103 | 0.82 |
| Au a | 0.9095 | 0.9408 | 0.4357 | 0.0088 | 0.0097 | 0.0098 | 0.0094 | 0.74 |
| Au a | 0.4235 | 0.7227 | 0.8952 | 0.0094 | 0.0099 | 0.0113 | 0.0102 | 0.81 |
| Au a | 0.2512 | 0.8892 | 0.7292 | 0.0093 | 0.0102 | 0.0109 | 0.0101 | 0.80 |
| Au a | 0.0767 | 0.7762 | 0.6024 | 0.0097 | 0.0103 | 0.0110 | 0.0103 | 0.81 |
| Au a | 0.0285 | 0.7627 | 0.2382 | 0.0083 | 0.0113 | 0.0135 | 0.0110 | 0.87 |
| Au a | 0.2957 | 0.8945 | 0.1071 | 0.0082 | 0.0109 | 0.0146 | 0.0112 | 0.89 |
| Au a | 0.7776 | 0.8842 | 0.7093 | 0.0095 | 0.0100 | 0.0111 | 0.0102 | 0.80 |
| Au a | 0.5619 | 0.7784 | 0.6203 | 0.0097 | 0.0099 | 0.0103 | 0.0100 | 0.79 |
| Au a | 0.8676 | 0.9314 | 0.0708 | 0.0082 | 0.0111 | 0.0121 | 0.0105 | 0.83 |
| Au a | 0.4702 | 0.7343 | 0.2691 | 0.0081 | 0.0103 | 0.0132 | 0.0105 | 0.83 |
| Au a | 0.6071 | 0.0527 | 0.5362 | 0.0096 | 0.0101 | 0.0108 | 0.0101 | 0.80 |
| Au a | 0.7275 | 0.6178 | 0.7902 | 0.0096 | 0.0099 | 0.0103 | 0.0099 | 0.79 |

| T (K) | Mean U of Na | Mean U of Ag | Mean U of Hg | Mean U of Zn | Mean U of Au | Mean U of Tl |
| --- | --- | --- | --- | --- | --- | --- |
| 0 | 0.0038 | 0.0017 | 0.0013 | 0.0021 | 0.0013 | 0.0013 |
| 100 | 0.0055 | 0.0041 | 0.0040 | 0.0040 | 0.0036 | 0.0040 |
| 200 | 0.0087 | 0.0076 | 0.0077 | 0.0072 | 0.0069 | 0.0078 |
| 300 | 0.0124 | 0.0112 | 0.0115 | 0.0105 | 0.0103 | 0.0116 |
| 400 | 0.0162 | 0.0149 | 0.0153 | 0.0139 | 0.0137 | 0.0154 |
| 600 | 0.0239 | 0.0223 | 0.0230 | 0.0208 | 0.0205 | 0.0230 |
| 900 | 0.0356 | 0.0334 | 0.0344 | 0.0311 | 0.0308 | 0.0345 |

### The strongest X-ray line, worked through

For 0 3 −3, d = 2.3812 Å, so 2θ = 37.75° and sin θ/λ = 0.2100 per Å. Each element's sum is over its atoms in the calculated cell of 60, and holds their phases and thermal factors.

| Element | f (electrons) | Sum, real part | Imaginary part |
| --- | --- | --- | --- |
| Na | 8.20 | −3.759 | 0.153 |
| Ag | 37.56 | −2.880 | 0.083 |
| Hg | 67.23 | −2.819 | 0.284 |
| Zn | 23.91 | −11.493 | 0.368 |
| Au | 66.44 | −31.902 | 0.963 |
| Tl | 67.97 | −1.886 | −0.105 |

Adding f times each sum gives |F| = 2852.4 electrons. The line's strength is |F|² times the number of equivalent reflections, 2, times the Lorentz and polarisation factor (1 + cos²2θ)/(sin²θ·cos θ) = 16.4. Neutrons have the same form without the factor 1 + cos²2θ.

### Lines

From 2θ = 3.1° to 70°, 94 distinct reflections reach 1% of the strongest for X-rays or for neutrons. Reflections that overlap are listed apart.

| h k l | d (Å) | 2θ (°) | Equivalents | X-ray F (electrons) | X-ray strength (strongest = 100) | Neutron F (fm) | Neutron strength (strongest = 100) |
| --- | --- | --- | --- | --- | --- | --- | --- |
| 0 1 0 | 10.4525 | 8.45 | 2 | 94.0 | 2.4 | 10.6 | 1.3 |
| 0 0 1 | 10.2759 | 8.60 | 2 | 65.3 | 1.1 | 11.9 | 1.6 |
| 1 0 0 | 9.2719 | 9.53 | 2 | 93.9 | 1.9 | 9.6 | 0.9 |
| 1 0 1 | 7.9877 | 11.07 | 2 | 108.5 | 1.9 | 12.8 | 1.1 |
| 0 1 1 | 7.5270 | 11.75 | 2 | 253.1 | 9.0 | 10.2 | 0.6 |
| 1 1 0 | 7.5189 | 11.76 | 2 | 127.4 | 2.3 | 13.1 | 1.1 |
| 0 1 −1 | 7.1436 | 12.38 | 2 | 120.9 | 1.8 | 14.4 | 1.2 |
| 1 −1 0 | 6.4709 | 13.67 | 2 | 100.6 | 1.0 | 13.4 | 0.8 |
| 1 −1 1 | 5.8829 | 15.05 | 2 | 205.5 | 3.6 | 18.7 | 1.3 |
| 1 0 2 | 5.0863 | 17.42 | 2 | 133.7 | 1.1 | 12.4 | 0.4 |
| 1 2 1 | 4.7594 | 18.63 | 2 | 165.5 | 1.5 | 7.0 | 0.1 |
| 2 0 1 | 4.7067 | 18.84 | 2 | 229.1 | 2.8 | 21.3 | 1.1 |
| 0 2 −1 | 4.5631 | 19.44 | 2 | 208.6 | 2.2 | 20.4 | 1.0 |
| 0 1 −2 | 4.5185 | 19.63 | 2 | 180.8 | 1.6 | 16.5 | 0.6 |
| 0 2 2 | 3.7635 | 23.62 | 2 | 545.7 | 10.0 | 7.3 | 0.1 |
| −1 1 2 | 3.7615 | 23.63 | 2 | 184.4 | 1.1 | 12.1 | 0.2 |
| 2 2 0 | 3.7594 | 23.65 | 2 | 575.2 | 11.1 | 9.5 | 0.1 |
| 2 1 −1 | 3.7585 | 23.65 | 2 | 589.3 | 11.6 | 10.9 | 0.2 |
| 1 2 −2 | 3.2499 | 27.42 | 2 | 236.2 | 1.4 | 23.1 | 0.6 |
| 1 3 2 | 3.0729 | 29.04 | 2 | 241.9 | 1.3 | 20.7 | 0.5 |
| 2 3 1 | 3.0712 | 29.05 | 2 | 518.7 | 5.8 | 32.7 | 1.1 |
| 2 0 −2 | 3.0696 | 29.07 | 2 | 402.1 | 3.5 | 18.7 | 0.4 |
| −1 3 1 | 2.9453 | 30.32 | 2 | 225.0 | 1.0 | 22.7 | 0.5 |
| 2 −2 2 | 2.9414 | 30.36 | 2 | 781.4 | 12.1 | 33.9 | 1.1 |
| 2 −1 3 | 2.9180 | 30.61 | 2 | 664.9 | 8.6 | 21.9 | 0.5 |
| 1 −2 3 | 2.7819 | 32.15 | 2 | 579.4 | 5.9 | 60.9 | 3.2 |
| 3 −1 2 | 2.7694 | 32.30 | 2 | 511.2 | 4.5 | 53.7 | 2.5 |
| 1 −3 2 | 2.7101 | 33.03 | 2 | 433.5 | 3.1 | 55.1 | 2.5 |
| 3 0 3 | 2.6626 | 33.63 | 2 | 466.8 | 3.4 | 58.3 | 2.7 |
| 2 −3 1 | 2.5905 | 34.60 | 2 | 326.8 | 1.6 | 14.2 | 0.2 |
| −1 2 3 | 2.5809 | 34.73 | 2 | 917.8 | 12.4 | 109.4 | 9.1 |
| 3 2 −1 | 2.5783 | 34.77 | 2 | 1062.9 | 16.6 | 114.2 | 9.9 |
| 0 3 3 | 2.5090 | 35.76 | 2 | 935.4 | 12.1 | 65.3 | 3.1 |
| 3 3 0 | 2.5063 | 35.80 | 2 | 839.7 | 9.7 | 107.1 | 8.2 |
| 0 3 −3 | 2.3812 | 37.75 | 2 | 2852.4 | 100.0 | 391.9 | 100.0 |
| 2 4 2 | 2.3797 | 37.77 | 2 | 2817.4 | 97.4 | 382.2 | 95.0 |
| −2 1 3 | 2.3785 | 37.79 | 2 | 2752.6 | 92.9 | 378.2 | 92.9 |
| 1 −4 1 | 2.3676 | 37.97 | 2 | 292.0 | 1.0 | 49.2 | 1.6 |
| 4 0 2 | 2.3534 | 38.21 | 2 | 2857.2 | 97.7 | 393.8 | 98.7 |
| 3 1 4 | 2.3123 | 38.92 | 2 | 328.7 | 1.2 | 53.0 | 1.7 |
| 0 2 −4 | 2.2593 | 39.87 | 2 | 410.0 | 1.8 | 33.5 | 0.7 |
| 4 −1 1 | 2.2566 | 39.92 | 2 | 358.4 | 1.4 | 26.2 | 0.4 |
| 4 1 3 | 2.2358 | 40.31 | 2 | 373.0 | 1.5 | 28.3 | 0.5 |
| 1 4 3 | 2.2197 | 40.61 | 2 | 625.4 | 4.1 | 97.9 | 5.5 |
| 3 4 1 | 2.2180 | 40.64 | 2 | 672.1 | 4.7 | 98.7 | 5.6 |
| 3 −3 0 | 2.1570 | 41.85 | 2 | 343.6 | 1.2 | 46.7 | 1.2 |
| 2 −4 0 | 2.1430 | 42.13 | 2 | 2850.3 | 78.2 | 397.3 | 84.4 |
| 1 0 5 | 2.1260 | 42.49 | 2 | 419.4 | 1.7 | 55.7 | 1.6 |
| 2 1 5 | 2.0985 | 43.07 | 2 | 2815.5 | 72.6 | 395.1 | 80.3 |
| 3 0 −3 | 2.0464 | 44.22 | 2 | 854.0 | 6.3 | 107.4 | 5.7 |
| 4 2 4 | 1.9810 | 45.77 | 2 | 408.9 | 1.3 | 7.9 | 0.0 |
| 1 4 −3 | 1.9654 | 46.15 | 2 | 627.2 | 3.1 | 75.5 | 2.6 |
| 4 3 −1 | 1.9410 | 46.76 | 2 | 2218.6 | 37.5 | 333.2 | 49.5 |
| 5 1 2 | 1.9385 | 46.83 | 2 | 545.2 | 2.3 | 65.8 | 1.9 |
| 1 3 −4 | 1.9258 | 47.15 | 2 | 393.5 | 1.2 | 53.7 | 1.3 |
| 5 0 1 | 1.9134 | 47.48 | 2 | 452.3 | 1.5 | 60.3 | 1.6 |
| 4 4 0 | 1.8797 | 48.38 | 2 | 637.2 | 2.9 | 62.5 | 1.6 |
| 4 2 −2 | 1.8792 | 48.40 | 2 | 723.6 | 3.7 | 74.7 | 2.3 |
| 5 −1 0 | 1.7805 | 51.27 | 2 | 475.7 | 1.4 | 54.3 | 1.1 |
| 1 2 −5 | 1.7798 | 51.29 | 2 | 466.8 | 1.3 | 53.9 | 1.1 |
| 0 6 0 | 1.7421 | 52.48 | 2 | 750.6 | 3.3 | 56.1 | 1.2 |
| −4 3 1 | 1.7305 | 52.86 | 2 | 688.6 | 2.7 | 46.2 | 0.8 |
| 1 5 4 | 1.7269 | 52.98 | 2 | 509.6 | 1.5 | 89.7 | 2.9 |
| 4 1 −3 | 1.7247 | 53.06 | 2 | 118.5 | 0.1 | 71.0 | 1.8 |
| 0 0 6 | 1.7126 | 53.46 | 2 | 592.1 | 2.0 | 35.4 | 0.4 |
| 1 6 −1 | 1.7067 | 53.66 | 2 | 666.2 | 2.5 | 76.4 | 2.1 |
| 4 3 5 | 1.7027 | 53.79 | 2 | 648.6 | 2.3 | 44.7 | 0.7 |
| 5 3 4 | 1.6713 | 54.89 | 2 | 608.4 | 2.0 | 70.2 | 1.7 |
| −5 2 1 | 1.5950 | 57.75 | 2 | 1156.9 | 6.3 | 153.3 | 7.4 |
| 1 1 −6 | 1.5870 | 58.07 | 2 | 1187.2 | 6.6 | 157.2 | 7.7 |
| 2 6 −2 | 1.5615 | 59.12 | 2 | 783.1 | 2.7 | 81.3 | 2.0 |
| −1 4 5 | 1.5525 | 59.50 | 2 | 489.4 | 1.1 | 70.0 | 1.5 |
| 5 4 −1 | 1.5507 | 59.57 | 2 | 742.6 | 2.4 | 96.1 | 2.8 |
| 2 3 −5 | 1.5505 | 59.58 | 2 | 545.6 | 1.3 | 46.0 | 0.6 |
| 6 0 0 | 1.5453 | 59.80 | 2 | 623.7 | 1.7 | 57.1 | 1.0 |
| 6 3 3 | 1.5355 | 60.22 | 2 | 743.2 | 2.4 | 75.5 | 1.7 |
| 5 3 −2 | 1.5344 | 60.27 | 2 | 483.6 | 1.0 | 75.1 | 1.7 |
| 1 7 0 | 1.5102 | 61.34 | 2 | 845.0 | 2.9 | 141.9 | 5.8 |
| 0 5 5 | 1.5054 | 61.55 | 2 | 2207.6 | 19.9 | 342.2 | 33.5 |
| 4 −3 5 | 1.4934 | 62.10 | 2 | 2422.9 | 23.5 | 387.7 | 42.5 |
| 5 4 5 | 1.4794 | 62.75 | 2 | 858.1 | 2.9 | 144.2 | 5.8 |
| 5 2 −3 | 1.4603 | 63.67 | 2 | 498.2 | 0.9 | 66.6 | 1.2 |
| 2 7 −1 | 1.4452 | 64.42 | 2 | 1861.6 | 12.8 | 306.8 | 25.2 |
| −6 1 1 | 1.4321 | 65.08 | 2 | 1779.1 | 11.4 | 303.7 | 24.4 |
| 2 2 −6 | 1.4308 | 65.15 | 2 | 1746.1 | 11.0 | 298.6 | 23.5 |
| 6 4 4 | 1.4191 | 65.75 | 2 | 1854.5 | 12.2 | 308.0 | 24.7 |
| 1 6 5 | 1.4100 | 66.23 | 2 | 507.3 | 0.9 | 90.5 | 2.1 |
| 5 6 1 | 1.4087 | 66.30 | 2 | 768.5 | 2.1 | 95.7 | 2.4 |
| 3 5 −4 | 1.3825 | 67.72 | 2 | 993.6 | 3.3 | 128.6 | 4.1 |
| 3 6 −3 | 1.3735 | 68.22 | 2 | 719.9 | 1.7 | 115.8 | 3.3 |
| 7 2 1 | 1.3700 | 68.42 | 2 | 959.9 | 3.0 | 124.9 | 3.8 |
| 7 3 2 | 1.3566 | 69.20 | 2 | 717.8 | 1.6 | 115.8 | 3.3 |
| 4 7 3 | 1.3514 | 69.50 | 2 | 784.5 | 1.9 | 84.1 | 1.7 |
| 5 1 −4 | 1.3503 | 69.57 | 2 | 1231.8 | 4.8 | 170.7 | 7.0 |

## Limits

As a test, six supercells were drawn from the harmonic phonons' own distribution of displacements, with zero-point motion. This is the rms force that the harmonic constants miss in them, as a share of the whole, at the first of 100, 300 and 600 K where it passes 40%. The test's supercell is smaller than the phonons', and has harmonic constants of its own. A large share need not shift an element's mean frequency much.

| T (K) | All atoms of ordering F1-1 | Na | Zn | Ag | Au | Hg | Tl |
| --- | --- | --- | --- | --- | --- | --- | --- |
| 600 | 44% | 30% | 44% | 39% | 45% | 46% | 40% |

| T (K) | All atoms of ordering F1-554 | Na | Ag | Hg | Zn | Au | Tl |
| --- | --- | --- | --- | --- | --- | --- | --- |
| 600 | 45% | 32% | 38% | 51% | 44% | 46% | 43% |

Texture, absorption, anomalous scattering and diffuse scattering are left out. Each ordering is periodic, so lines that come only from its order would be weaker, broader or absent in a disordered sample. Neutrons are strongly absorbed by natural Hg, and that absorption is left out. In ordering F1-1 44% of the rms force at 600 K isn't harmonic, so its values at that temperature and above are rough. In ordering F1-554 45% of the rms force at 600 K isn't harmonic, so its values at that temperature and above are rough. No separate long-range electric term is added to the phonons, so the splitting of longitudinal from transverse optical modes is missing at Γ and rough near it.


DFT did not finish relaxing ordering F1-1, so its peaks' angles, and their shifts in the learned potential's cell, are for a cell
  that isn't at DFT's minimum.